# Thermal conductivity of the lattice: Sn2B2OF8, polymorph S4

The DFT runs are in VASP (r²SCAN+rVV10).

The nominal charges in Sn2B2OF8 are Sn +2, B +3, O -2 and F -1.

The phonons here are calculated in the learned interatomic potential that was used for the structure search.

Phonons carry heat in two ways. Each mode travels as a particle until it is scattered, which gives κ = Σ c·v·v·τ/V from its heat capacity c, group velocity v and lifetime τ. Where branches lie closer together than their widths, heat also passes between them like a wave. That second part, the coherence, comes from the terms of the Green–Kubo formula that join two different branches at one wave vector, each weighted by a Lorentzian of their difference in frequency with the sum of their widths. It is negligible in simple crystals, but its share grows with temperature, and it can dominate in large or soft cells. Both need the modes' widths, and so the cubic part of the energy.

## Polymorph S4

The structure (26 atoms in the primitive cell) is at rest in the potential, and its harmonic constants come from a supercell of 2496 atoms.

### How anharmonic it is

Six supercells were drawn at each temperature from the harmonic phonons' own distribution of displacements, with zero-point motion and without modes under 0.3 THz. The measure is the rms of the force that the harmonic constants miss, over the rms of the whole force. The test's supercell is smaller than the phonons', and has harmonic constants of its own. Perturbation theory is taken here to be rough where that passes 0.4.

| T (K) | All atoms | B | O | F | Sn |
| --- | --- | --- | --- | --- | --- |
| 100 | 0.234 | 0.220 | 0.217 | 0.252 | 0.280 |
| 300 | 0.304 | 0.244 | 0.301 | 0.347 | 0.366 |
| 600 | 0.435 | 0.316 | 0.393 | 0.502 | 0.517 |

### Third-order force constants

Each atom of the primitive cell was moved by ±0.03 Å along each axis, together with each atom within 5.25 Å of it, in a supercell of 130 atoms. That took 43,560 supercells. From the force F on a third atom, Φ = −[F(+,+) − F(+,−) − F(−,+) + F(−,−)]/(4h²), where h is the step. The constants were kept for the 28,166 ordered sets of three atoms, the first in the primitive cell, that all lie within that range of one another. They should not depend on the order of the three, and averaging over the orders changed them by 0.63%. They should also sum to zero over any one atom, since moving the whole crystal costs nothing. The cut-off breaks that rule slightly, and restoring it changed them by 0.55%.

### Widths

A mode decays into two others, or merges with one, at a rate given by the golden rule, and its width is that rate over 2π. The sum runs over a mesh of 216 wave vectors, of which 110 are distinct, with tetrahedra for the conservation of energy. Natural isotopes add a width that doesn't depend on temperature. Widths here are full widths in THz, and a lifetime is τ = 1/(2π × width). These are the optical modes at Γ. The rule fails for a mode that is wider than its frequency, and overstates the isotopes' width in a flat branch. No separate long-range electric term is added to the phonons, so the splitting of longitudinal from transverse optical modes is missing at Γ and rough near it.

| Mode | THz | Width at 100 K | 300 K | 600 K | From isotopes | Lifetime at 300 K (ps) |
| --- | --- | --- | --- | --- | --- | --- |
| 4 | 0.93 | 0.0178 | 0.0585 | 0.1182 | 0.0001 | 2.72 |
| 5 | 1.23 | 0.0173 | 0.0568 | 0.1149 | 0.0003 | 2.79 |
| 6 | 1.69 | 0.0298 | 0.1004 | 0.2037 | 0.0002 | 1.58 |
| 7 | 1.83 | 0.0421 | 0.1417 | 0.2880 | 0.0006 | 1.12 |
| 8 | 1.92 | 0.0256 | 0.0871 | 0.1774 | 0.0007 | 1.81 |
| 9 | 1.97 | 0.0394 | 0.1402 | 0.2878 | 0.0008 | 1.13 |
| 10 | 2.16 | 0.0491 | 0.1712 | 0.3495 | 0.0005 | 0.927 |
| 11 | 2.17 | 0.0473 | 0.1579 | 0.3206 | 0.0003 | 1.01 |
| 12 | 2.28 | 0.0557 | 0.1944 | 0.3967 | 0.0003 | 0.818 |
| 13 | 2.36 | 0.0436 | 0.1468 | 0.2990 | 0.0008 | 1.08 |
| 14 | 2.66 | 0.0479 | 0.1651 | 0.3382 | 0.0003 | 0.962 |
| 15 | 2.92 | 0.0453 | 0.1611 | 0.3344 | 0.0001 | 0.987 |
| 16 | 3.04 | 0.0590 | 0.2077 | 0.4257 | 0.0005 | 0.764 |
| 17 | 3.07 | 0.0885 | 0.2889 | 0.5873 | 0.0008 | 0.549 |
| 18 | 3.13 | 0.0648 | 0.2241 | 0.4581 | 0.0003 | 0.709 |
| 19 | 3.21 | 0.0663 | 0.2213 | 0.4497 | 0.0001 | 0.719 |
| 20 | 3.35 | 0.0539 | 0.1837 | 0.3757 | 0.0009 | 0.862 |
| 21 | 3.53 | 0.0933 | 0.2999 | 0.6086 | 0.0004 | 0.530 |
| 22 | 3.68 | 0.0905 | 0.2874 | 0.5816 | 0.0008 | 0.552 |
| 23 | 3.84 | 0.1010 | 0.3098 | 0.6242 | 0.0002 | 0.513 |
| 24 | 4.07 | 0.0800 | 0.2575 | 0.5233 | 0.0001 | 0.618 |
| 25 | 4.16 | 0.0913 | 0.2816 | 0.5679 | 0.0008 | 0.564 |
| 26 | 4.39 | 0.1198 | 0.3650 | 0.7356 | 0.0001 | 0.436 |
| 27 | 5.21 | 0.1039 | 0.3471 | 0.7116 | 0.0047 | 0.452 |
| 28 | 5.27 | 0.1416 | 0.4094 | 0.8188 | 0.0017 | 0.387 |
| 29 | 5.51 | 0.1190 | 0.3799 | 0.7700 | 0.0000 | 0.419 |
| 30 | 5.82 | 0.1148 | 0.3558 | 0.7186 | 0.0006 | 0.447 |
| 31 | 5.94 | 0.1297 | 0.3931 | 0.7932 | 0.0000 | 0.405 |
| 32 | 6.35 | 0.1812 | 0.5793 | 1.1730 | 0.0002 | 0.275 |
| 33 | 6.48 | 0.1887 | 0.5861 | 1.1813 | 0.0002 | 0.271 |
| 34 | 6.90 | 0.1472 | 0.4398 | 0.8849 | 0.0001 | 0.362 |
| 35 | 7.40 | 0.2024 | 0.6165 | 1.2425 | 0.0000 | 0.258 |
| 36 | 7.82 | 0.1414 | 0.4425 | 0.8960 | 0.0000 | 0.360 |
| 37 | 8.67 | 0.1435 | 0.4689 | 0.9542 | 0.0001 | 0.339 |
| 38 | 8.84 | 0.0689 | 0.2094 | 0.4276 | 0.0002 | 0.759 |
| 39 | 8.99 | 0.1031 | 0.3193 | 0.6478 | 0.0004 | 0.498 |
| 40 | 9.21 | 0.0667 | 0.1965 | 0.4014 | 0.0002 | 0.809 |
| 41 | 9.26 | 0.1199 | 0.3332 | 0.6715 | 0.0002 | 0.477 |
| 42 | 9.42 | 0.0825 | 0.2543 | 0.5173 | 0.0003 | 0.625 |
| 43 | 9.53 | 0.0645 | 0.1930 | 0.3950 | 0.0009 | 0.821 |
| 44 | 9.92 | 0.1746 | 0.5036 | 1.0100 | 0.0002 | 0.316 |
| 45 | 10.41 | 0.2877 | 0.7780 | 1.5424 | 0.0000 | 0.205 |
| 46 | 10.89 | 0.3073 | 0.7674 | 1.5036 | 0.0004 | 0.207 |
| 47 | 11.42 | 0.3316 | 0.8061 | 1.5714 | 0.0001 | 0.197 |
| 48 | 11.61 | 0.1247 | 0.3795 | 0.7689 | 0.0018 | 0.417 |
| 49 | 11.73 | 0.1085 | 0.2767 | 0.5466 | 0.0008 | 0.573 |
| 50 | 12.80 | 0.2253 | 0.5160 | 1.0016 | 0.0007 | 0.308 |
| 51 | 13.68 | 0.1097 | 0.3313 | 0.6810 | 0.0022 | 0.477 |
| 52 | 13.86 | 0.1157 | 0.3051 | 0.6113 | 0.0012 | 0.520 |
| 53 | 14.54 | 0.0412 | 0.1006 | 0.2006 | 0.0071 | 1.48 |
| 54 | 14.68 | 0.0786 | 0.1837 | 0.3581 | 0.0055 | 0.841 |
| 55 | 14.78 | 0.1019 | 0.2355 | 0.4697 | 0.0319 | 0.595 |
| 56 | 14.89 | 0.0650 | 0.1509 | 0.2970 | 0.0058 | 1.02 |
| 57 | 16.54 | 0.1355 | 0.3131 | 0.6147 | 0.0112 | 0.491 |
| 58 | 16.57 | 0.1062 | 0.2468 | 0.4865 | 0.0121 | 0.615 |
| 59 | 17.61 | 0.0279 | 0.0657 | 0.1443 | 0.0750 | 1.13 |
| 60 | 17.77 | 0.0285 | 0.0644 | 0.1337 | 0.0385 | 1.55 |
| 61 | 19.03 | 0.0871 | 0.1679 | 0.3168 | 0.0006 | 0.945 |
| 62 | 19.12 | 0.1016 | 0.1984 | 0.3766 | 0.0000 | 0.802 |
| 63 | 22.40 | 0.0401 | 0.1593 | 0.3908 | 0.0141 | 0.918 |
| 64 | 22.48 | 0.0413 | 0.1721 | 0.4284 | 0.0461 | 0.730 |
| 65 | 24.40 | 0.0273 | 0.1059 | 0.2338 | 0.1163 | 0.716 |
| 66 | 24.92 | 0.0156 | 0.0722 | 0.1622 | 0.0184 | 1.76 |
| 67 | 28.48 | 0.1714 | 0.4632 | 0.9396 | 0.0000 | 0.344 |
| 68 | 28.88 | 0.1829 | 0.6227 | 1.3023 | 0.3599 | 0.162 |
| 69 | 30.80 | 0.1407 | 0.4961 | 1.0398 | 1.6618 | 0.0738 |
| 70 | 30.88 | 0.2341 | 0.8053 | 1.6730 | 0.2427 | 0.152 |
| 71 | 31.60 | 0.4552 | 0.7157 | 1.2362 | 1.0279 | 0.0913 |
| 72 | 32.06 | 0.2792 | 0.7646 | 1.5189 | 1.0288 | 0.0887 |
| 73 | 32.14 | 0.2235 | 0.4500 | 0.8353 | 1.3552 | 0.0882 |
| 74 | 32.35 | 0.2283 | 0.5341 | 1.0201 | 0.3658 | 0.177 |
| 75 | 32.44 | 0.3325 | 0.6721 | 1.2461 | 1.0564 | 0.0921 |
| 76 | 33.00 | 0.2275 | 0.5844 | 1.1396 | 0.4663 | 0.151 |
| 77 | 34.08 | 0.3274 | 0.7136 | 1.3328 | 0.1299 | 0.189 |
| 78 | 35.27 | 0.4194 | 0.8070 | 1.4507 | 0.3641 | 0.136 |

Over the whole mesh at 300 K, with the branches numbered by frequency and the means weighted by heat capacity:

| Branch | Mean THz | Heat capacity (kJ/(m³ K)) | Mean speed (km/s) | Mean width (THz) | Particle conductivity (mW/(m K)) |
| --- | --- | --- | --- | --- | --- |
| 1 | 0.93 | 40.1 | 0.980 | 0.0709 | 81.0 |
| 2 | 1.06 | 40.1 | 0.922 | 0.0686 | 69.5 |
| 3 | 1.19 | 40.1 | 0.801 | 0.0747 | 47.8 |
| 4 | 1.33 | 40.3 | 0.833 | 0.0815 | 31.8 |
| 5 | 1.49 | 40.2 | 0.854 | 0.0859 | 38.0 |
| 6 | 1.67 | 40.2 | 0.612 | 0.0982 | 12.0 |
| 7 | 1.87 | 40.1 | 0.391 | 0.1219 | 3.3 |
| 8 | 1.97 | 40.1 | 0.450 | 0.1351 | 4.0 |
| 9 | 2.09 | 40.0 | 0.386 | 0.1457 | 2.7 |
| 10 | 2.22 | 40.0 | 0.372 | 0.1542 | 2.4 |
| 11 | 2.32 | 39.9 | 0.320 | 0.1674 | 1.8 |
| 12 | 2.43 | 39.9 | 0.421 | 0.1866 | 2.8 |
| 13 | 2.60 | 39.8 | 0.459 | 0.1849 | 3.3 |
| 14 | 2.77 | 39.8 | 0.357 | 0.1972 | 1.7 |
| 15 | 2.93 | 39.7 | 0.331 | 0.1986 | 1.5 |
| 16 | 3.03 | 39.6 | 0.297 | 0.2263 | 1.1 |
| 17 | 3.15 | 39.6 | 0.262 | 0.2346 | 0.7 |
| 18 | 3.23 | 39.5 | 0.261 | 0.2361 | 0.8 |
| 19 | 3.39 | 39.4 | 0.403 | 0.2171 | 2.0 |
| 20 | 3.53 | 39.3 | 0.477 | 0.2299 | 2.5 |
| 21 | 3.69 | 39.2 | 0.401 | 0.2254 | 1.9 |
| 22 | 3.82 | 39.2 | 0.396 | 0.2710 | 1.5 |
| 23 | 3.96 | 39.1 | 0.452 | 0.3086 | 1.7 |
| 24 | 4.21 | 38.9 | 0.477 | 0.2861 | 2.0 |
| 25 | 4.38 | 38.8 | 0.326 | 0.2886 | 1.1 |
| 26 | 4.70 | 38.6 | 0.742 | 0.3388 | 4.1 |
| 27 | 5.21 | 38.1 | 0.317 | 0.4011 | 0.6 |
| 28 | 5.35 | 38.0 | 0.241 | 0.2654 | 0.5 |
| 29 | 5.69 | 37.7 | 0.307 | 0.3366 | 0.7 |
| 30 | 5.86 | 37.6 | 0.314 | 0.3246 | 0.8 |
| 31 | 6.19 | 37.3 | 0.505 | 0.3928 | 2.1 |
| 32 | 6.44 | 37.0 | 0.368 | 0.4112 | 0.9 |
| 33 | 6.90 | 36.5 | 0.493 | 0.3698 | 1.9 |
| 34 | 7.08 | 36.3 | 0.382 | 0.3382 | 1.2 |
| 35 | 7.99 | 35.3 | 0.839 | 0.6904 | 4.2 |
| 36 | 8.36 | 34.9 | 0.761 | 0.4259 | 4.3 |
| 37 | 8.75 | 34.4 | 0.329 | 0.4329 | 0.8 |
| 38 | 8.88 | 34.2 | 0.132 | 0.2528 | 0.2 |
| 39 | 9.00 | 34.1 | 0.223 | 0.2543 | 0.4 |
| 40 | 9.11 | 33.9 | 0.229 | 0.2269 | 0.5 |
| 41 | 9.20 | 33.8 | 0.234 | 0.2659 | 0.5 |
| 42 | 9.39 | 33.6 | 0.421 | 0.3851 | 1.1 |
| 43 | 9.55 | 33.4 | 0.264 | 0.3256 | 0.5 |
| 44 | 9.77 | 33.1 | 0.394 | 0.3655 | 1.0 |
| 45 | 10.56 | 32.0 | 0.617 | 0.9511 | 1.0 |
| 46 | 11.07 | 31.3 | 0.785 | 0.7112 | 2.0 |
| 47 | 11.55 | 30.6 | 0.386 | 0.5478 | 0.5 |
| 48 | 11.71 | 30.4 | 0.445 | 0.3983 | 1.1 |
| 49 | 12.02 | 30.0 | 0.892 | 0.5560 | 3.1 |
| 50 | 12.62 | 29.1 | 0.654 | 0.6900 | 1.1 |
| 51 | 13.58 | 27.7 | 0.221 | 0.3186 | 0.3 |
| 52 | 13.72 | 27.4 | 0.269 | 0.3126 | 0.4 |
| 53 | 14.44 | 26.4 | 0.220 | 0.1025 | 0.7 |
| 54 | 14.58 | 26.2 | 0.212 | 0.1882 | 0.4 |
| 55 | 14.79 | 25.9 | 0.162 | 0.2168 | 0.2 |
| 56 | 14.94 | 25.6 | 0.312 | 0.1582 | 1.0 |
| 57 | 16.61 | 23.1 | 0.171 | 0.2824 | 0.2 |
| 58 | 16.65 | 23.1 | 0.169 | 0.2826 | 0.1 |
| 59 | 17.63 | 21.7 | 0.240 | 0.1193 | 0.8 |
| 60 | 17.74 | 21.5 | 0.211 | 0.1110 | 0.6 |
| 61 | 18.89 | 19.9 | 0.227 | 0.2213 | 0.3 |
| 62 | 18.99 | 19.7 | 0.235 | 0.2229 | 0.3 |
| 63 | 22.45 | 15.2 | 0.199 | 0.1949 | 0.2 |
| 64 | 22.51 | 15.1 | 0.189 | 0.2021 | 0.2 |
| 65 | 24.45 | 12.9 | 0.500 | 0.2400 | 1.3 |
| 66 | 24.66 | 12.7 | 0.492 | 0.2122 | 1.4 |
| 67 | 28.96 | 8.6 | 0.803 | 1.3747 | 0.3 |
| 68 | 29.50 | 8.2 | 1.122 | 1.3744 | 0.6 |
| 69 | 31.07 | 7.0 | 0.561 | 1.9740 | 0.1 |
| 70 | 31.31 | 6.9 | 0.705 | 1.7617 | 0.2 |
| 71 | 31.67 | 6.6 | 0.493 | 2.0536 | 0.1 |
| 72 | 31.82 | 6.5 | 0.518 | 1.4348 | 0.1 |
| 73 | 32.12 | 6.3 | 0.456 | 1.7277 | 0.1 |
| 74 | 32.40 | 6.2 | 0.508 | 1.7911 | 0.1 |
| 75 | 32.77 | 5.9 | 0.872 | 1.3777 | 0.3 |
| 76 | 33.28 | 5.6 | 1.340 | 1.3297 | 0.8 |
| 77 | 34.59 | 4.9 | 2.056 | 1.3559 | 1.5 |
| 78 | 35.26 | 4.6 | 2.194 | 1.3998 | 1.7 |

The heat capacity comes to 2.28 MJ/(m³ K), and the last column to 0.368 W/(m K). The mean mode moves at 0.45 km/s and has a width of 0.32 THz, against a mean spacing between branches of 37.00/78 = 0.47 THz. Weighted by the particle conductivity, the median speed is 1.57 km/s, the median lifetime 3.2 ps and the median mean free path 4.8 nm.

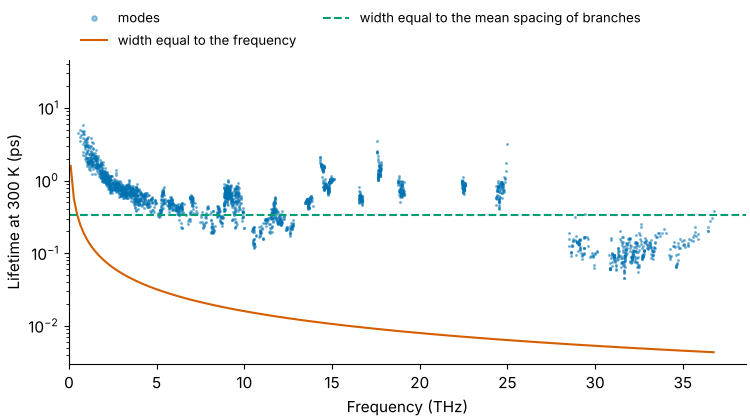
The lifetimes at 300 K of 2,500 modes of S4, picked at random from the mesh's distinct wave vectors. Modes below the dashed line overlap their neighbours, as do some above it where branches crowd. Below the solid line a mode would hardly oscillate, and none of those drawn lies there.

### The conductivity

Conductivities are in W/(m K). x, y and z are the Cartesian axes in which the conventional cell's unit vectors are a = (1.000, 0.003, −0.002), b = (0.340, 0.940, −0.004), c = (0.066, 0.026, 0.997).

| T (K) | xx | yy | zz | yz | xz | xy | Mean as particles | Mean between branches | Mean in total | Width ÷ frequency, capped at 100%, mean by heat capacity |
| --- | --- | --- | --- | --- | --- | --- | --- | --- | --- | --- |
| 50 | 2.174 | 2.480 | 2.538 | −0.750 | 0.266 | 0.015 | 2.356 | 0.042 | 2.397 | 0.9% |
| 100 | 1.130 | 1.163 | 1.238 | −0.353 | 0.118 | 0.001 | 1.060 | 0.117 | 1.177 | 2.0% |
| 150 | 0.880 | 0.842 | 0.932 | −0.244 | 0.081 | −0.003 | 0.705 | 0.180 | 0.885 | 2.9% |
| 200 | 0.776 | 0.708 | 0.808 | −0.190 | 0.066 | −0.004 | 0.535 | 0.229 | 0.764 | 3.7% |
| 300 | 0.693 | 0.607 | 0.715 | −0.136 | 0.055 | −0.002 | 0.368 | 0.304 | 0.672 | 5.2% |
| 400 | 0.667 | 0.581 | 0.689 | −0.108 | 0.051 | 0.001 | 0.286 | 0.360 | 0.646 | 6.6% |
| 500 | 0.659 | 0.578 | 0.685 | −0.088 | 0.051 | 0.004 | 0.236 | 0.405 | 0.641 | 7.9% |
| 600 | 0.658 | 0.584 | 0.688 | −0.074 | 0.050 | 0.006 | 0.201 | 0.442 | 0.643 | 9.3% |
| 750 | 0.663 | 0.598 | 0.699 | −0.056 | 0.050 | 0.010 | 0.166 | 0.488 | 0.653 | 11.5% |
| 900 | 0.672 | 0.616 | 0.713 | −0.041 | 0.050 | 0.012 | 0.141 | 0.527 | 0.667 | 13.6% |

At 300 K the principal values are 0.510, 0.681 and 0.824, and the terms between branches give 45% of the mean. From 300 to 600 K the mean goes as T to the power −0.06, where particles with a classical heat capacity would give −1. The value at 50 K hangs on few modes, and is the least sure.

With the heat capacity C, the mean conductivity gives the diffusivity κ/C, which sets how fast a change of temperature spreads, and the effusivity √(κC), which sets how much heat a surface takes up.

| T (K) | κ (W/(m K)) | C (MJ/(m³ K)) | Diffusivity (mm²/s) | Effusivity (W √s/(m² K)) |
| --- | --- | --- | --- | --- |
| 100 | 1.18 | 1.22 | 0.966 | 1200 |
| 300 | 0.672 | 2.28 | 0.295 | 1240 |
| 600 | 0.643 | 2.81 | 0.229 | 1340 |

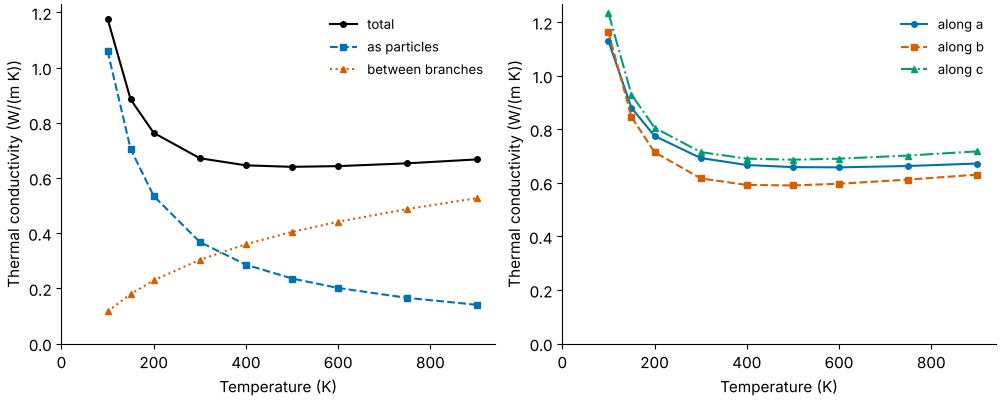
The lattice's thermal conductivity of S4, from the first run (on a mesh, with Lorentzian lines), as the mean over directions with its two parts (left), and in total along the conventional cell's axes (right).

### Which phonons carry it

| Frequency (THz) | Particle conductivity at 300 K (mW/(m K)) |
| --- | --- |
| 0.00 to 1.84 | 281.1 |
| 1.84 to 3.69 | 30.7 |
| 3.69 to 5.53 | 12.2 |
| 5.53 to 7.37 | 7.5 |
| 7.37 to 9.22 | 10.8 |
| 9.22 to 11.06 | 5.1 |
| 11.06 to 12.91 | 6.5 |
| 12.91 to 14.75 | 1.8 |
| 14.75 to 16.59 | 1.3 |
| 16.59 to 18.44 | 1.6 |
| 18.44 to 20.28 | 0.6 |
| 20.28 to 22.12 | 0.0 |
| 22.12 to 23.97 | 0.4 |
| 23.97 to 25.81 | 2.7 |
| 25.81 to 27.65 | 0.0 |
| 27.65 to 29.50 | 0.7 |
| 29.50 to 31.34 | 0.4 |
| 31.34 to 33.19 | 0.8 |
| 33.19 to 35.03 | 1.8 |
| 35.03 to 36.87 | 2.1 |

| Mean free path up to (nm) | Share of the particle conductivity |
| --- | --- |
| 0.12 | 0.9% |
| 0.24 | 4.9% |
| 0.48 | 13.9% |
| 0.96 | 24.4% |
| 1.9 | 33.6% |
| 3.9 | 46.9% |
| 7.7 | 59.5% |
| 15 | 80.9% |
| 31 | 94.7% |

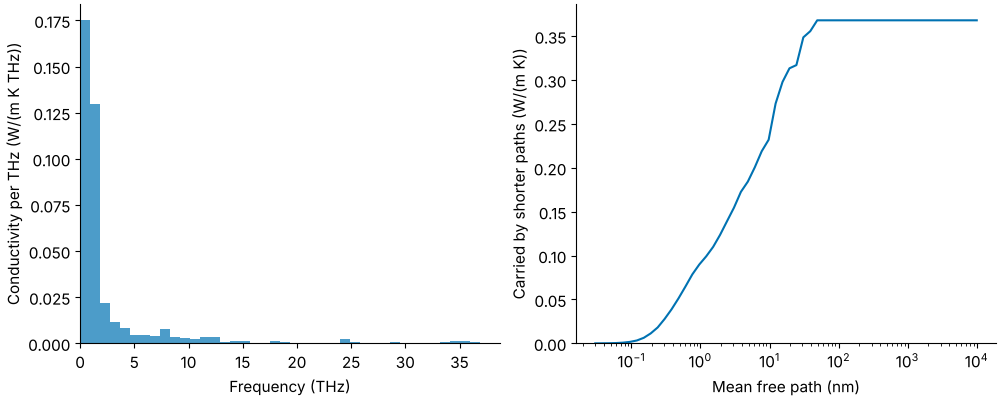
Which phonons of S4 carry the particle part of the conductivity at 300 K, by frequency (left) and accumulated over mean free path (right). Half of it comes from under 1.0 THz, and half from paths shorter than 4.8 nm.

Walls a distance L apart add a rate of about v/L to each mode. This is the mean conductivity with them, taking the terms between branches as unchanged, beside that of an isotopically pure crystal.

| T (K) | Large crystal | L = 10 nm | L = 30 nm | L = 100 nm | L = 1,000 nm | No isotopes |
| --- | --- | --- | --- | --- | --- | --- |
| 100 | 1.18 | 0.545 | 0.752 | 0.959 | 1.14 | 1.18 |
| 300 | 0.672 | 0.544 | 0.603 | 0.644 | 0.668 | 0.680 |
| 600 | 0.643 | 0.599 | 0.622 | 0.636 | 0.642 | 0.651 |

### Convergence

At 300 K, as means over directions in W/(m K):

| Run | Wave vectors | Range of the constants (Å) | As particles | Between branches | Total |
| --- | --- | --- | --- | --- | --- |
| Main | 216 | 5.25 | 0.368 | 0.304 | 0.672 |
| Coarser mesh | 105 | 5.25 | 0.337 | 0.300 | 0.637 |
| Coarser mesh and shorter range | 105 | 4.31 | 0.315 | 0.303 | 0.618 |

The bar below also uses the test against r²SCAN+rVV10 that was made for the thermal expansion, in which the potential's harmonic forces were 1.04 times DFT's, and its anharmonic ones 1.05 times.

The runs' differences give an error bar on the mean at 300 K. Where the finer mesh gives more, what a mesh misses is taken to go as its spacing. The particle part goes as the harmonic constants to the power 3.5, over the square of the cubic ones, and the coherence roughly as the root of the harmonic ones. Scaling each set to match DFT's forces gives the last two rows.

| Source | Arithmetic | Change (W/(m K)) |
| --- | --- | --- |
| Mesh, carried on to an endless one | (0.672 − 0.637)/(∛(216/105) − 1) | 0.129 |
| Range of the constants | 0.618 − 0.637 | −0.019 |
| The potential against DFT, in the particle part | 0.368 × (1.05²/1.04^3.5 − 1) | −0.014 |
| The potential against DFT, in the coherence | 0.304 × (1/√1.04 − 1) | −0.006 |

The root of the sum of their squares is 0.131 W/(m K).

A finite mesh misses the longest sound waves, and relaxation times treat collisions that keep the crystal momentum as if they resisted the flow. Both tend to make the value too low, and leaving out four-phonon scattering and defects makes it too high.

## The polymorph's values

At 300 K the mean is 0.67 ± 0.13 W/(m K). That bar is the mean's alone, and covers the mesh and the range of the third-order constants, and the potential's difference from DFT. It doesn't cover the harmonic supercell's size, four-phonon scattering, the shift of frequencies with temperature or defects, which may matter more.

At 300 K S4 conducts 0.693, 0.617 and 0.715 W/(m K) along its conventional axes a, b and c. Half of its particle part comes from mean free paths under 4.8 nm, and grains of 30 nm would bring the mean down to 0.603 W/(m K).

The formula for the coherence counts beating within one layer, chain or molecular unit as flow, even where no force joins that unit to the next. So it can overstate the conductivity across weak bonds, and with it the mean, which the bar doesn't cover. With the force constants interpolated between the supercell's own wave vectors, S4 has imaginary modes down to 0.18i THz, which are left out of any sum that meets them. At q = (0, 1/14, 1/14) in the conventional cell's reciprocal axes, interpolation gives 0.18i THz, and a supercell that holds that wave vector gives 0.21 THz. So that mode is an artefact of the interpolation. In S4 44% of the rms force at 600 K isn't harmonic, so its values at that temperature and above are rough. No separate long-range electric term is added to the phonons, so the splitting of longitudinal from transverse optical modes is missing at Γ and rough near it. The values are for a perfect crystal, and assume that the phase survives at each temperature.




## Warnings and later runs

These are from the report's output for this calculation, and apply here too.

The terms between branches here have Lorentzian lines, which overstate the pairs of modes that lie far apart in frequency. A rough test took the modes as damped oscillators instead, with 16 wave vectors, a small supercell and the widths found before. At 300 K it lowers the mean conductivity of S4 by 7%, or 9% in the worst direction. So the values with Lorentzians are probably too high by about that much, which their bars don't cover.

The mesh of wave vectors also misses the longest sound waves, which tends to make the values too low. 

Further known sources of error: the Lorentzian lines, which overstate the terms between branches.
